# The statistical mechanics of Ga3CoCl6

The nominal charges in Ga3CoCl6 are Ga +1, Co +3 and Cl -1. This works out the orderings within each of its polymorphs, which polymorph is lowest at each temperature, and whether it would split into other compounds. These energies come from a learned interatomic potential, not from DFT, and are for static structures at zero pressure. Heights are in meV per atom above the lowest state that the search found. A structure is given by its space group, its conventional cell in Å and degrees, and one atom of each site, with its Wyckoff position and fractional coordinates. Wave vectors and meshes refer to the primitive cell that was calculated, which isn't always the one printed. An atom's neighbours are those within 1.2 times the distance of its nearest, with each distance scaled by the two atoms' covalent radii, and any within the sum of those radii.

## Exchanges

The energy in eV to exchange two atoms and relax, from the cheapest to the dearest exchange tried:
In S1, in a cell of 30 atoms: Co with Ga, 1.81 to 2.25.
In S2, in a cell of 40 atoms: Co with Ga, 0.77 to 3.58.
In S3, in a cell of 40 atoms: Co with Ga, 0.76 to 3.89.
In S4, in a cell of 40 atoms: Co with Ga, 0.44 to 3.73.
In S6, in a cell of 40 atoms: Co with Ga, 0.43 to 3.16.
In S8, in a cell of 40 atoms: Co with Ga, 1.36 to 3.94.
In S14, in a cell of 40 atoms: Co with Ga, 1.34 to 3.74.
In S18, in a cell of 40 atoms: Co with Ga, 0.34 to 3.13.

## Framework F1

Framework F1 was taken from state S4. In its cell of 40 atoms, Co and Ga share sites, which gives 1820 arrangements. With the shared sites taken as alike it has space group P1, and 1 symmetry operations map the cell on itself. Symmetry leaves 1820 distinct ones, and all were relaxed. In 1245 the atoms left the framework as they relaxed.

At 300 K, kT = 0.02585 eV. For F1, the 10 largest terms g exp(−ΔE/kT), with ΔE in eV for the cell of 40 atoms above its lowest ordering, and g the number of arrangements that an ordering stands for:
1 × exp(−0.0000/0.02585) = 1
1 × exp(−0.4406/0.02585) = 3.965e-08
1 × exp(−0.7129/0.02585) = 1.057e-12
1 × exp(−1.0082/0.02585) = 1.154e-17
1 × exp(−1.2216/0.02585) = 3.006e-21
1 × exp(−1.2265/0.02585) = 2.485e-21
1 × exp(−1.2815/0.02585) = 2.965e-22
1 × exp(−1.3388/0.02585) = 3.23e-23
1 × exp(−1.3768/0.02585) = 7.415e-24
1 × exp(−1.4058/0.02585) = 2.419e-24
The other 1810 orderings add 0.
Z = 1, so F = −kT ln Z = 0.0000 eV for the cell, or 0.00 meV/atom. The mean ΔE is 0.0000 eV, so S = ln Z + ⟨ΔE⟩/kT = 0.000 + 0.000 = 0.000 k for the cell, against ln 1820 = 7.506 k for a random arrangement.

At 900 K, kT = 0.07756 eV. For F1, the 10 largest terms g exp(−ΔE/kT), with ΔE in eV for the cell of 40 atoms above its lowest ordering, and g the number of arrangements that an ordering stands for:
1 × exp(−0.0000/0.07756) = 1
1 × exp(−0.4406/0.07756) = 0.00341
1 × exp(−0.7129/0.07756) = 0.0001019
1 × exp(−1.0082/0.07756) = 2.26e-06
1 × exp(−1.2216/0.07756) = 1.443e-07
1 × exp(−1.2265/0.07756) = 1.355e-07
1 × exp(−1.2815/0.07756) = 6.668e-08
1 × exp(−1.3388/0.07756) = 3.185e-08
1 × exp(−1.3768/0.07756) = 1.95e-08
1 × exp(−1.4058/0.07756) = 1.342e-08
The other 1810 orderings add 4.414e-08.
Z = 1.004, so F = −kT ln Z = -0.0003 eV for the cell, or -0.01 meV/atom. The mean ΔE is 0.0016 eV, so S = ln Z + ⟨ΔE⟩/kT = 0.004 + 0.020 = 0.024 k for the cell, against ln 1820 = 7.506 k for a random arrangement.

For F1 against temperature: the mean energy and the free energy of the arrangements (meV/atom above the lowest state, without vibrations), their entropy and heat capacity (k per atom), the lowest ordering's share, and the Warren–Cowley parameters of nearest shared sites (Co-Ga), which are negative where unlike neighbours are commoner than by chance. Where the atoms' sizes differ much, that shell can miss the longer bonds, and since the parameters are normalised by the overall composition they can then pass their usual bounds. An ordering's symmetry copies count as arrangements here. A random arrangement's entropy is 0.188 k per atom.
100 K: E +2.5, F +2.5, S 0.000, C 0.000, lowest 100%, α -1.67
200 K: E +2.5, F +2.5, S 0.000, C 0.000, lowest 100%, α -1.67
300 K: E +2.5, F +2.5, S 0.000, C 0.000, lowest 100%, α -1.67
450 K: E +2.5, F +2.5, S 0.000, C 0.000, lowest 100%, α -1.67
600 K: E +2.5, F +2.5, S 0.000, C 0.000, lowest 100%, α -1.67
750 K: E +2.5, F +2.5, S 0.000, C 0.001, lowest 100%, α -1.67
900 K: E +2.5, F +2.5, S 0.001, C 0.003, lowest 100%, α -1.67
1050 K: E +2.6, F +2.5, S 0.001, C 0.005, lowest 99%, α -1.67
1200 K: E +2.7, F +2.5, S 0.002, C 0.008, lowest 99%, α -1.67; 1.4% has left the framework
1500 K: E +2.9, F +2.4, S 0.004, C 0.013, lowest 96%, α -1.67; 3.2% has left the framework
1800 K: E +3.4, F +2.2, S 0.007, C 0.020, lowest 93%, α -1.67; 5.5% has left the framework

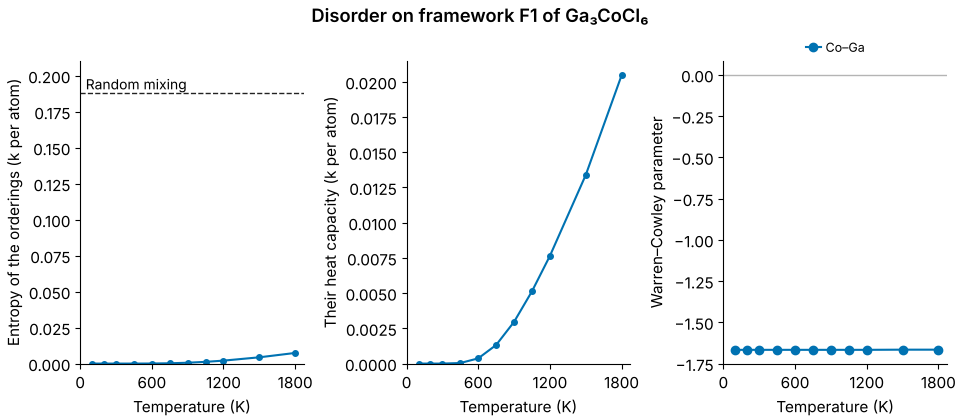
The orderings of framework F1 in equilibrium, without vibrations. Their entropy is 0.000 k per atom at 300 K and 0.001 at 900 K, against 0.188 for random mixing. A negative Warren–Cowley parameter means that unlike neighbours are commoner than by chance.

The lowest ordering of F1:
P1; a 7.540, b 9.672, c 14.807, α 104.7, β 93.9, γ 104.5
Ga 0.975 0.463 0.170
Ga 0.312 0.883 0.124
Ga 0.307 0.513 0.035
Ga 0.978 0.245 0.962
Ga 0.966 0.514 0.869
Ga 0.690 0.403 0.992
Ga 0.098 0.715 0.626
Ga 0.052 0.629 0.403
Ga 0.242 0.429 0.524
Ga 0.882 0.379 0.621
Ga 0.885 0.294 0.389
Ga 0.703 0.565 0.500
Co 0.945 0.992 0.505
Co 0.002 0.492 0.022
Co 0.167 0.945 0.881
Co 0.976 0.501 0.511
Cl 0.855 0.252 0.222
Cl 0.024 0.742 0.091
Cl 0.653 0.160 0.891
Cl 0.394 0.920 0.989
Cl 0.156 0.164 0.847
Cl 0.508 0.526 0.924
Cl 0.918 0.739 0.843
Cl 0.500 0.749 0.150
Cl 0.996 0.057 0.020
Cl 0.704 0.400 0.745
Cl 0.461 0.355 0.088
Cl 0.238 0.563 0.286
Cl 0.985 0.915 0.647
Cl 0.662 0.768 0.456
Cl 0.348 0.078 0.236
Cl 0.167 0.877 0.429
Cl 0.235 0.211 0.562
Cl 0.438 0.387 0.406
Cl 0.854 0.049 0.360
Cl 0.320 0.835 0.753
Cl 0.755 0.128 0.588
Cl 0.821 0.602 0.271
Cl 0.515 0.588 0.623
Cl 0.142 0.448 0.752
Ga has 2 to 4 Cl at 2.10–2.50 Å; Co has 0 to 6 Cl at 2.29–2.64 Å; Ga–Co contacts of 2.24–2.33 Å.
Volume 25.03 Å³/atom. Energy +2.5 meV/atom.

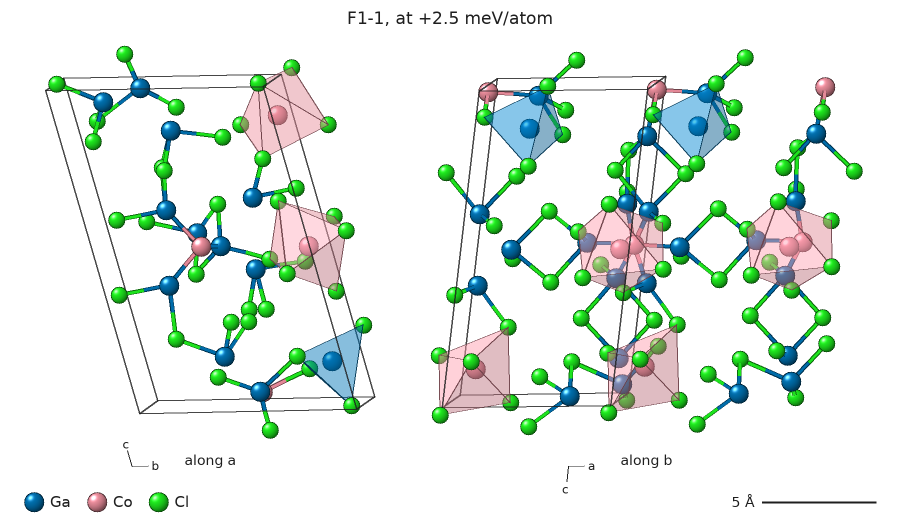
F1-1, at +2.5 meV/atom, seen along a (left) and along b (right), with its conventional cell outlined. Polyhedra are drawn round Ga and Co where four to nine neighbours enclose it.

The special quasirandom structure of F1, relaxed:
P1; a 7.741, b 9.847, c 15.038, α 102.6, β 92.1, γ 111.3
Ga 0.974 0.013 0.501
Ga 0.303 0.866 0.138
Ga 0.920 0.245 0.977
Ga 0.953 0.490 0.876
Ga 0.624 0.417 0.014
Ga 0.169 0.977 0.930
Ga 0.183 0.801 0.610
Ga 0.272 0.433 0.516
Ga 0.887 0.393 0.642
Ga 0.724 0.225 0.347
Ga 0.716 0.596 0.466
Ga 0.022 0.537 0.534
Co 0.920 0.428 0.175
Co 0.246 0.492 0.051
Co 0.944 0.480 0.026
Co 0.976 0.597 0.387
Cl 0.782 0.179 0.182
Cl 0.004 0.722 0.103
Cl 0.803 0.068 0.853
Cl 0.397 0.926 0.004
Cl 0.328 0.161 0.874
Cl 0.469 0.543 0.946
Cl 0.018 0.770 0.825
Cl 0.462 0.735 0.163
Cl 0.010 0.031 0.038
Cl 0.686 0.394 0.746
Cl 0.395 0.351 0.109
Cl 0.169 0.529 0.294
Cl 0.981 0.935 0.638
Cl 0.674 0.809 0.443
Cl 0.328 0.056 0.245
Cl 0.154 0.869 0.446
Cl 0.265 0.225 0.569
Cl 0.435 0.401 0.392
Cl 0.979 0.096 0.374
Cl 0.445 0.958 0.683
Cl 0.778 0.139 0.572
Cl 0.762 0.558 0.264
Cl 0.574 0.595 0.601
Cl 0.127 0.429 0.753
Ga has 0 to 6 Cl at 2.12–2.90 Å (uncounted ones from 2.71); Co has 1 or 3 Cl at 2.26–2.54 Å; Co–Co contacts of 2.32 Å; Ga–Co contacts of 2.21–2.31 Å.
Volume 25.83 Å³/atom. Energy +137.2 meV/atom.

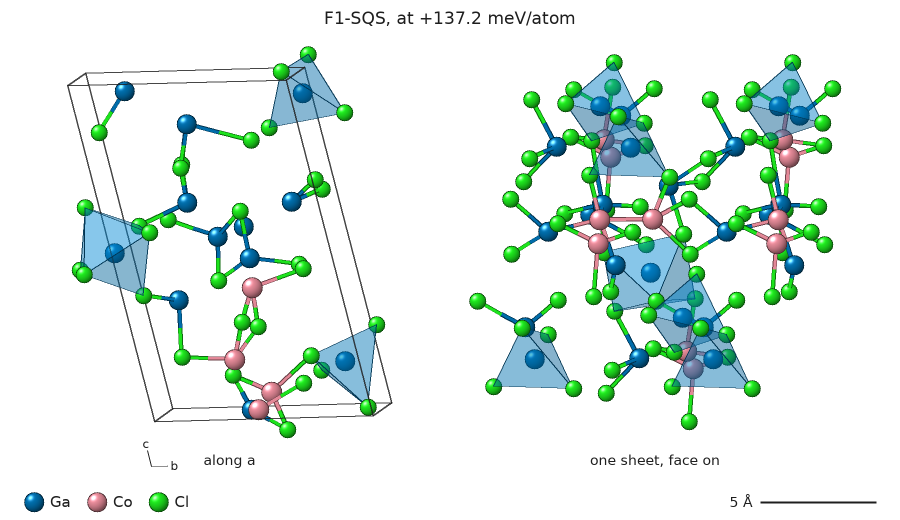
F1-SQS, at +137.2 meV/atom, seen along a (left) and as one sheet, face on (right), with its conventional cell outlined. Polyhedra are drawn round Ga where four to nine neighbours enclose it.

## Framework F2

Framework F2 was taken from state S6. In its cell of 40 atoms, Co and Ga share sites, which gives 1820 arrangements. With the shared sites taken as alike it has space group P1, and 1 symmetry operations map the cell on itself. Symmetry leaves 1820 distinct ones, and all were relaxed. In 1372 the atoms left the framework as they relaxed.

At 300 K, kT = 0.02585 eV. For F2, the 10 largest terms g exp(−ΔE/kT), with ΔE in eV for the cell of 40 atoms above its lowest ordering, and g the number of arrangements that an ordering stands for:
1 × exp(−0.0000/0.02585) = 1
1 × exp(−0.4358/0.02585) = 4.781e-08
1 × exp(−0.6929/0.02585) = 2.292e-12
1 × exp(−1.2901/0.02585) = 2.126e-22
1 × exp(−1.4351/0.02585) = 7.793e-25
1 × exp(−1.4524/0.02585) = 3.988e-25
1 × exp(−1.4860/0.02585) = 1.089e-25
1 × exp(−1.5165/0.02585) = 3.339e-26
1 × exp(−1.5231/0.02585) = 2.586e-26
1 × exp(−1.5334/0.02585) = 1.735e-26
The other 1810 orderings add 0.
Z = 1, so F = −kT ln Z = 0.0000 eV for the cell, or 0.00 meV/atom. The mean ΔE is 0.0000 eV, so S = ln Z + ⟨ΔE⟩/kT = 0.000 + 0.000 = 0.000 k for the cell, against ln 1820 = 7.506 k for a random arrangement.

At 900 K, kT = 0.07756 eV. For F2, the 10 largest terms g exp(−ΔE/kT), with ΔE in eV for the cell of 40 atoms above its lowest ordering, and g the number of arrangements that an ordering stands for:
1 × exp(−0.0000/0.07756) = 1
1 × exp(−0.4358/0.07756) = 0.00363
1 × exp(−0.6929/0.07756) = 0.0001318
1 × exp(−1.2901/0.07756) = 5.969e-08
1 × exp(−1.4351/0.07756) = 9.202e-09
1 × exp(−1.4524/0.07756) = 7.361e-09
1 × exp(−1.4860/0.07756) = 4.775e-09
1 × exp(−1.5165/0.07756) = 3.22e-09
1 × exp(−1.5231/0.07756) = 2.957e-09
1 × exp(−1.5334/0.07756) = 2.589e-09
The other 1810 orderings add 1.152e-08.
Z = 1.004, so F = −kT ln Z = -0.0003 eV for the cell, or -0.01 meV/atom. The mean ΔE is 0.0017 eV, so S = ln Z + ⟨ΔE⟩/kT = 0.004 + 0.021 = 0.025 k for the cell, against ln 1820 = 7.506 k for a random arrangement.

For F2 against temperature: the mean energy and the free energy of the arrangements (meV/atom above the lowest state, without vibrations), their entropy and heat capacity (k per atom), the lowest ordering's share, and the Warren–Cowley parameters of nearest shared sites (Co-Ga), which are negative where unlike neighbours are commoner than by chance. Where the atoms' sizes differ much, that shell can miss the longer bonds, and since the parameters are normalised by the overall composition they can then pass their usual bounds. An ordering's symmetry copies count as arrangements here. A random arrangement's entropy is 0.188 k per atom.
100 K: E +3.7, F +3.7, S 0.000, C 0.000, lowest 100%, α -1.67
200 K: E +3.7, F +3.7, S 0.000, C 0.000, lowest 100%, α -1.67
300 K: E +3.7, F +3.7, S 0.000, C 0.000, lowest 100%, α -1.67
450 K: E +3.7, F +3.7, S 0.000, C 0.000, lowest 100%, α -1.67
600 K: E +3.7, F +3.7, S 0.000, C 0.000, lowest 100%, α -1.67
750 K: E +3.7, F +3.7, S 0.000, C 0.001, lowest 100%, α -1.67
900 K: E +3.7, F +3.7, S 0.001, C 0.003, lowest 100%, α -1.67
1050 K: E +3.8, F +3.7, S 0.001, C 0.005, lowest 99%, α -1.67
1200 K: E +3.9, F +3.6, S 0.002, C 0.008, lowest 98%, α -1.67
1500 K: E +4.1, F +3.5, S 0.004, C 0.013, lowest 96%, α -1.67
1800 K: E +4.5, F +3.4, S 0.007, C 0.018, lowest 93%, α -1.67

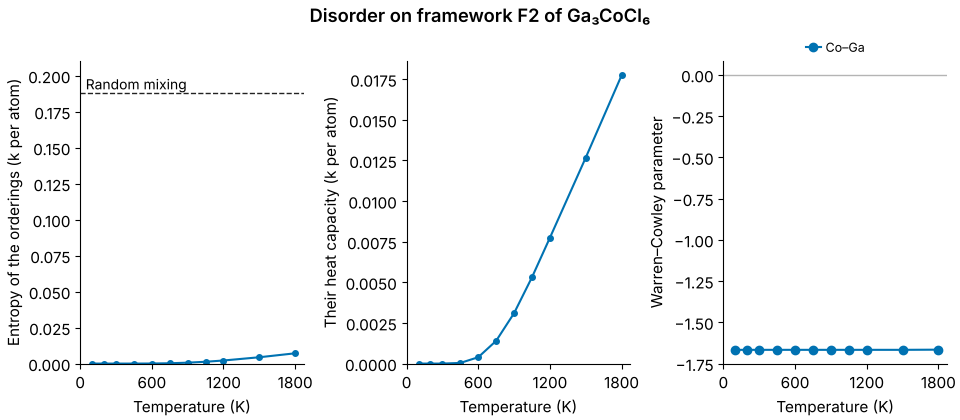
The orderings of framework F2 in equilibrium, without vibrations. Their entropy is 0.000 k per atom at 300 K and 0.001 at 900 K, against 0.188 for random mixing. A negative Warren–Cowley parameter means that unlike neighbours are commoner than by chance.

The lowest ordering of F2:
P1; a 7.573, b 9.318, c 15.209, α 103.4, β 92.4, γ 110.1
Ga 0.435 0.519 0.513
Ga 0.780 0.815 0.381
Ga 0.970 0.795 0.197
Ga 0.383 0.775 0.252
Ga 0.597 0.710 0.076
Ga 0.768 0.042 0.235
Ga 0.395 0.349 0.915
Ga 0.580 0.222 0.743
Ga 0.181 0.979 0.775
Ga 0.007 0.223 0.799
Ga 0.216 0.087 0.612
Ga 0.352 0.460 0.727
Co 0.680 0.382 0.310
Co 0.675 0.776 0.231
Co 0.008 0.030 0.009
Co 0.295 0.229 0.763
Cl 0.869 0.625 0.421
Cl 0.018 0.172 0.166
Cl 0.237 0.949 0.312
Cl 0.115 0.845 0.074
Cl 0.577 0.508 0.214
Cl 0.562 0.147 0.186
Cl 0.671 0.885 0.990
Cl 0.079 0.582 0.201
Cl 0.478 0.742 0.479
Cl 0.294 0.550 0.999
Cl 0.854 0.249 0.369
Cl 0.399 0.336 0.387
Cl 0.335 0.188 0.013
Cl 0.642 0.539 0.622
Cl 0.882 0.416 0.775
Cl 0.449 0.102 0.528
Cl 0.004 0.839 0.858
Cl 0.118 0.812 0.631
Cl 0.170 0.443 0.573
Cl 0.714 0.031 0.712
Cl 0.899 0.207 0.935
Cl 0.947 0.030 0.507
Cl 0.394 0.706 0.784
Cl 0.702 0.514 0.986
Ga has 1 to 4 Cl at 2.16–2.76 Å (uncounted ones from 2.61); Co has 0 to 6 Cl at 2.29–2.55 Å; Ga–Co contacts of 2.22–2.31 Å.
Volume 24.29 Å³/atom. Energy +3.7 meV/atom.

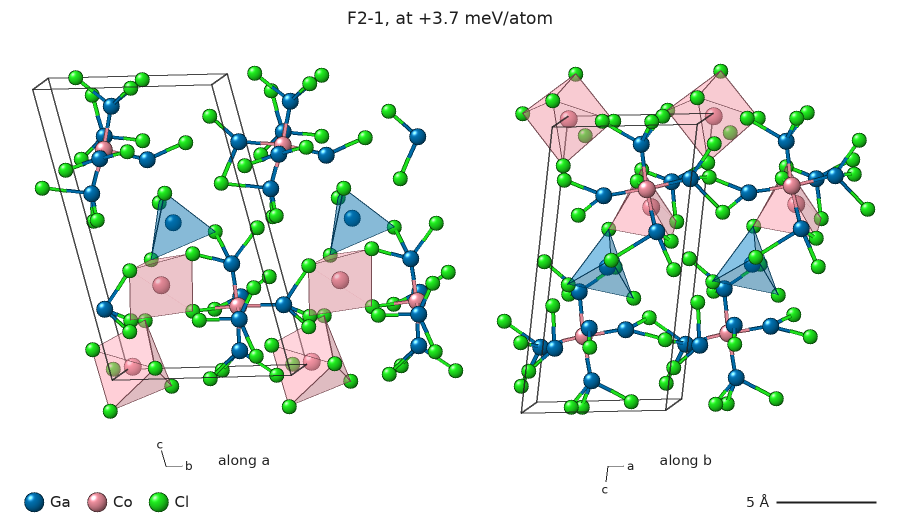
F2-1, at +3.7 meV/atom, seen along a (left) and along b (right), with its conventional cell outlined. Polyhedra are drawn round Ga and Co where four to nine neighbours enclose it.

The special quasirandom structure of F2, relaxed:
P1; a 6.871, b 10.080, c 15.800, α 106.7, β 93.3, γ 101.9
Ga 0.391 0.525 0.521
Ga 0.731 0.813 0.409
Ga 0.641 0.375 0.328
Ga 0.431 0.618 0.077
Ga 0.708 0.848 0.222
Ga 0.938 0.965 0.018
Ga 0.546 0.334 0.913
Ga 0.402 0.980 0.807
Ga 0.001 0.223 0.792
Ga 0.274 0.063 0.612
Ga 0.347 0.495 0.728
Ga 0.362 0.272 0.765
Co 0.036 0.787 0.198
Co 0.395 0.700 0.229
Co 0.754 0.084 0.196
Co 0.606 0.194 0.662
Cl 0.812 0.575 0.440
Cl 0.006 0.176 0.117
Cl 0.290 0.892 0.312
Cl 0.125 0.847 0.071
Cl 0.538 0.497 0.244
Cl 0.469 0.162 0.220
Cl 0.620 0.906 0.039
Cl 0.055 0.566 0.194
Cl 0.353 0.675 0.453
Cl 0.219 0.529 0.955
Cl 0.898 0.270 0.332
Cl 0.404 0.318 0.424
Cl 0.416 0.246 0.014
Cl 0.620 0.580 0.636
Cl 0.855 0.387 0.746
Cl 0.523 0.053 0.515
Cl 0.970 0.920 0.879
Cl 0.175 0.858 0.641
Cl 0.129 0.474 0.591
Cl 0.755 0.025 0.708
Cl 0.844 0.242 0.919
Cl 0.029 0.091 0.530
Cl 0.347 0.715 0.810
Cl 0.712 0.560 0.000
Ga has 2 to 7 Cl at 2.14–4.02 Å (uncounted ones from 3.16); Co has 3 or 4 Cl at 2.25–2.59 Å; Ga–Co contacts of 2.35 Å.
Volume 25.43 Å³/atom. Energy +154.1 meV/atom.

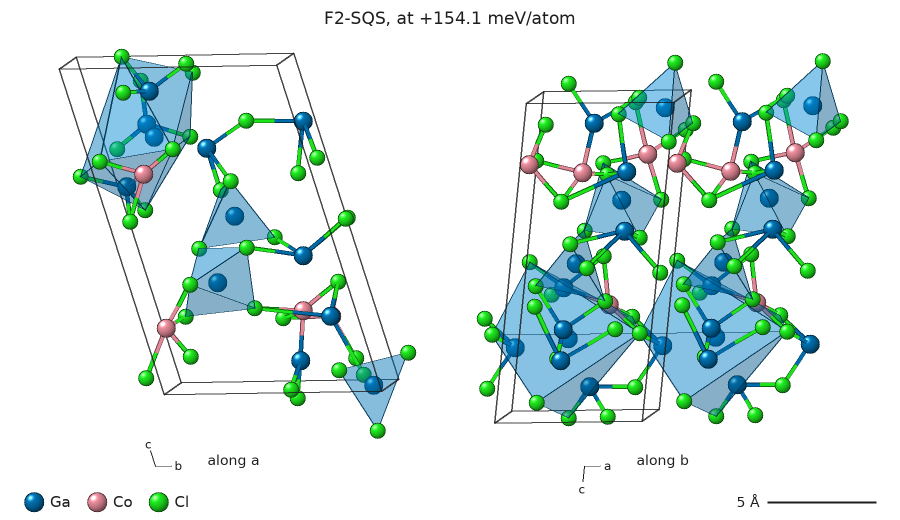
F2-SQS, at +154.1 meV/atom, seen along a (left) and along b (right), with its conventional cell outlined. Polyhedra are drawn round Ga where four to nine neighbours enclose it.

## Framework F3

Framework F3 was taken from state S18. In its cell of 40 atoms, Co and Ga share sites, which gives 1820 arrangements. With the shared sites taken as alike it has space group P1, and 1 symmetry operations map the cell on itself. Symmetry leaves 1820 distinct ones, and all were relaxed. In 1111 the atoms left the framework as they relaxed.

At 300 K, kT = 0.02585 eV. For F3, the 10 largest terms g exp(−ΔE/kT), with ΔE in eV for the cell of 40 atoms above its lowest ordering, and g the number of arrangements that an ordering stands for:
1 × exp(−0.0000/0.02585) = 1
1 × exp(−0.1472/0.02585) = 0.003361
1 × exp(−0.1982/0.02585) = 0.0004682
1 × exp(−1.0806/0.02585) = 7.026e-19
1 × exp(−1.0815/0.02585) = 6.791e-19
1 × exp(−1.1135/0.02585) = 1.966e-19
1 × exp(−1.1293/0.02585) = 1.067e-19
1 × exp(−1.1339/0.02585) = 8.947e-20
1 × exp(−1.1376/0.02585) = 7.747e-20
1 × exp(−1.1547/0.02585) = 4.002e-20
The other 1810 orderings add 0.
Z = 1.004, so F = −kT ln Z = -0.0001 eV for the cell, or 0.00 meV/atom. The mean ΔE is 0.0006 eV, so S = ln Z + ⟨ΔE⟩/kT = 0.004 + 0.023 = 0.026 k for the cell, against ln 1820 = 7.506 k for a random arrangement.

At 900 K, kT = 0.07756 eV. For F3, the 10 largest terms g exp(−ΔE/kT), with ΔE in eV for the cell of 40 atoms above its lowest ordering, and g the number of arrangements that an ordering stands for:
1 × exp(−0.0000/0.07756) = 1
1 × exp(−0.1472/0.07756) = 0.1498
1 × exp(−0.1982/0.07756) = 0.07765
1 × exp(−1.0806/0.07756) = 8.89e-07
1 × exp(−1.0815/0.07756) = 8.79e-07
1 × exp(−1.1135/0.07756) = 5.815e-07
1 × exp(−1.1293/0.07756) = 4.743e-07
1 × exp(−1.1339/0.07756) = 4.473e-07
1 × exp(−1.1376/0.07756) = 4.263e-07
1 × exp(−1.1547/0.07756) = 3.42e-07
The other 1810 orderings add 1.608e-06.
Z = 1.227, so F = −kT ln Z = -0.0159 eV for the cell, or -0.40 meV/atom. The mean ΔE is 0.0305 eV, so S = ln Z + ⟨ΔE⟩/kT = 0.205 + 0.393 = 0.598 k for the cell, against ln 1820 = 7.506 k for a random arrangement.

For F3 against temperature: the mean energy and the free energy of the arrangements (meV/atom above the lowest state, without vibrations), their entropy and heat capacity (k per atom), the lowest ordering's share, and the Warren–Cowley parameters of nearest shared sites (Co-Ga), which are negative where unlike neighbours are commoner than by chance. Where the atoms' sizes differ much, that shell can miss the longer bonds, and since the parameters are normalised by the overall composition they can then pass their usual bounds. An ordering's symmetry copies count as arrangements here. A random arrangement's entropy is 0.188 k per atom.
100 K: E +7.7, F +7.7, S 0.000, C 0.000, lowest 100%, α -1.67
200 K: E +7.7, F +7.7, S 0.000, C 0.000, lowest 100%, α -1.67
300 K: E +7.8, F +7.7, S 0.001, C 0.003, lowest 100%, α -1.67
450 K: E +7.8, F +7.7, S 0.004, C 0.011, lowest 97%, α -1.67
600 K: E +8.0, F +7.6, S 0.008, C 0.017, lowest 93%, α -1.67
750 K: E +8.3, F +7.5, S 0.012, C 0.018, lowest 87%, α -1.67
900 K: E +8.5, F +7.3, S 0.015, C 0.017, lowest 81%, α -1.67
1050 K: E +8.7, F +7.1, S 0.018, C 0.016, lowest 76%, α -1.67
1200 K: E +8.9, F +6.9, S 0.019, C 0.014, lowest 72%, α -1.67
1500 K: E +9.2, F +6.3, S 0.022, C 0.013, lowest 65%, α -1.67
1800 K: E +9.6, F +5.7, S 0.025, C 0.016, lowest 60%, α -1.67

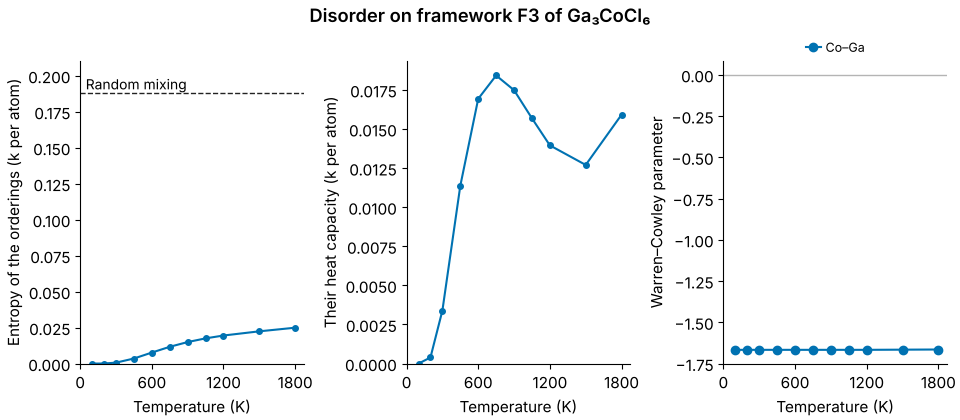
The orderings of framework F3 in equilibrium, without vibrations. Their entropy is 0.001 k per atom at 300 K and 0.015 at 900 K, against 0.188 for random mixing. A negative Warren–Cowley parameter means that unlike neighbours are commoner than by chance.

The lowest ordering of F3:
P1; a 10.501, b 10.717, c 11.176, α 106.4, β 103.0, γ 113.4
Ga 0.625 0.728 0.679
Ga 0.150 0.573 0.917
Ga 0.047 0.625 0.411
Ga 0.630 0.532 0.085
Ga 0.074 0.155 0.588
Ga 0.913 0.476 0.085
Ga 0.258 0.310 0.911
Ga 0.034 0.422 0.588
Ga 0.831 0.770 0.404
Ga 0.711 0.384 0.269
Ga 0.375 0.529 0.781
Ga 0.915 0.251 0.777
Co 0.851 0.596 0.245
Co 0.137 0.373 0.759
Co 0.375 0.072 0.119
Co 0.224 0.942 0.357
Cl 0.417 0.991 0.289
Cl 0.843 0.871 0.829
Cl 0.682 0.093 0.657
Cl 0.985 0.799 0.202
Cl 0.529 0.490 0.654
Cl 0.602 0.149 0.090
Cl 0.494 0.324 0.304
Cl 0.448 0.761 0.736
Cl 0.229 0.160 0.467
Cl 0.902 0.249 0.991
Cl 0.281 0.834 0.496
Cl 0.203 0.119 0.983
Cl 0.790 0.288 0.427
Cl 0.601 0.686 0.979
Cl 0.606 0.719 0.477
Cl 0.244 0.815 0.944
Cl 0.032 0.646 0.625
Cl 0.414 0.500 0.130
Cl 0.035 0.940 0.620
Cl 0.178 0.611 0.140
Cl 0.841 0.990 0.393
Cl 0.876 0.508 0.881
Cl 0.482 0.310 0.883
Cl 0.137 0.457 0.420
Ga has 2 to 4 Cl at 2.11–2.58 Å; Co has 0 to 5 Cl at 2.24–2.48 Å; Ga–Co contacts of 2.26–2.30 Å.
Volume 25.57 Å³/atom. Energy +7.7 meV/atom.

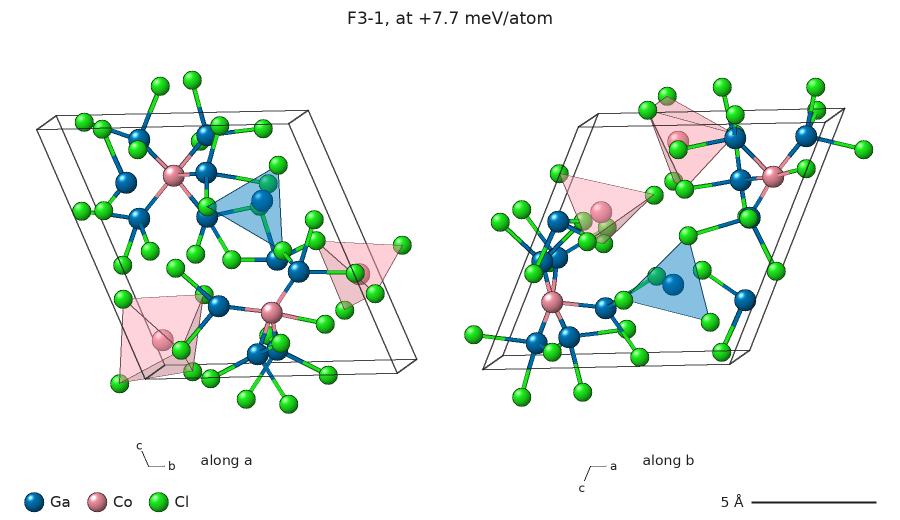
F3-1, at +7.7 meV/atom, seen along a (left) and along b (right), with its conventional cell outlined. Polyhedra are drawn round Ga and Co where four to nine neighbours enclose it.

The special quasirandom structure of F3, relaxed:
P1; a 10.588, b 10.931, c 11.547, α 108.1, β 109.5, γ 105.3
Ga 0.168 0.712 0.337
Ga 0.837 0.238 0.658
Ga 0.373 0.349 0.252
Ga 0.607 0.828 0.869
Ga 0.834 0.044 0.476
Ga 0.989 0.639 0.450
Ga 0.331 0.982 0.512
Ga 0.731 0.218 0.876
Ga 0.985 0.410 0.594
Ga 0.765 0.627 0.046
Ga 0.300 0.618 0.530
Ga 0.620 0.194 0.454
Co 0.044 0.393 0.887
Co 0.061 0.862 0.439
Co 0.208 0.585 0.156
Co 0.204 0.175 0.688
Cl 0.584 0.707 0.999
Cl 0.267 0.158 0.072
Cl 0.245 0.349 0.879
Cl 0.968 0.817 0.186
Cl 0.271 0.359 0.389
Cl 0.431 0.894 0.840
Cl 0.567 0.665 0.674
Cl 0.604 0.377 0.377
Cl 0.767 0.518 0.858
Cl 0.112 0.962 0.680
Cl 0.709 0.485 0.132
Cl 0.824 0.988 0.969
Cl 0.239 0.508 0.674
Cl 0.370 0.064 0.349
Cl 0.427 0.554 0.243
Cl 0.662 0.050 0.280
Cl 0.937 0.397 0.365
Cl 0.540 0.946 0.579
Cl 0.027 0.357 0.069
Cl 0.790 0.815 0.386
Cl 0.154 0.633 0.974
Cl 0.062 0.115 0.458
Cl 0.428 0.212 0.684
Cl 0.961 0.633 0.638
Ga has 2 to 6 Cl at 2.11–4.07 Å (uncounted ones from 3.26); Co has 3 or 4 Cl at 2.23–2.71 Å.
Volume 27.29 Å³/atom. Energy +132.5 meV/atom.

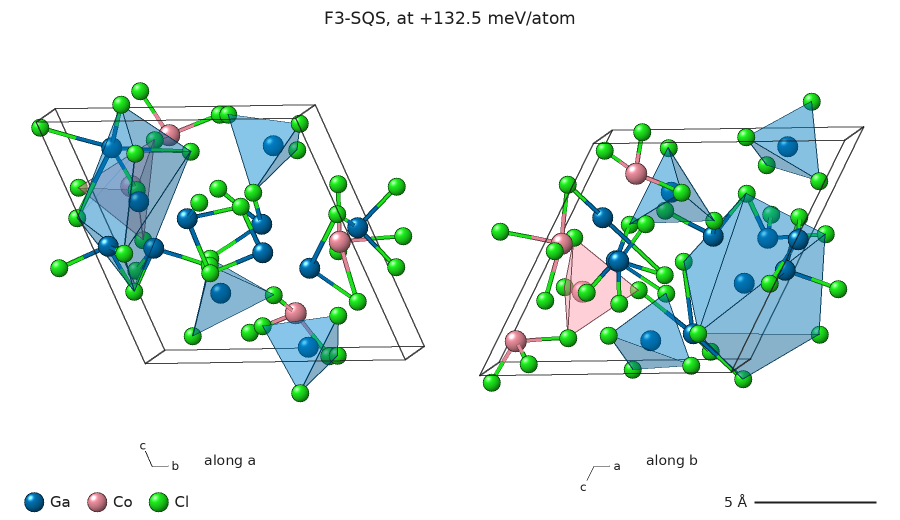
F3-SQS, at +132.5 meV/atom, seen along a (left) and along b (right), with its conventional cell outlined. Polyhedra are drawn round Ga and Co where four to nine neighbours enclose it.

## Competing phases

65 phases of these elements were relaxed in the same potential. They are known or predicted structures, some with an element swapped. The lowest mixture of them with the composition Ga3CoCl6, by shares of the atoms, with formation energies in eV per atom:
0.2000 of GaCo (Pm-3m), -0.3358
0.8000 of GaCl3 (P21/c), -1.2397
The mixture's formation energy is -1.0589 and that of the lowest state of Ga3CoCl6 is -0.9915 eV per atom, so the crystal lies 67.5 meV/atom above the mixture at 0 K, without zero-point energy. At 0 K in this potential, Ga3CoCl6 is unstable against decomposition into GaCo and GaCl3. A competing phase that the list lacks would raise that height.

Other phases, with the space group that each started in, its formation energy in eV per atom and its height in meV per atom above that mixture's plane, which isn't unique, as the mixture has fewer phases than elements:
Ga2CoCl8 (C2/c) -1.192, 0
Ga3Cl7 (Pna21) -1.187, +2
GaCl3 (C2/m) -1.237, +2
GaCl3 (P-1) -1.237, +2
GaCl2 (Pnna) -1.147, +8
Ga9Co8 (C2/m) -0.333, +10
GaCl2 (R3c) -1.141, +13
Ga10Co9 (P2/m) -0.329, +14
GaCl2 (P-1) -1.140, +14
GaCl2 (I41/a) -1.136, +18
Ga6Co5 (Immm) -0.326, +22
Ga9Co7 (C2/m) -0.328, +24
Ga5Co4 (Cmmm) -0.323, +28
Ga4Co3 (R-3m) -0.299, +56
Ga5Co3 (P-1) -0.312, +58
CoCl2 (P-3m1) -1.001, +63
CoCl2 (R-3m) -1.001, +63
Ga2Co3 (P4/mmm) -0.243, +65
Ga2Co (P4/mmm) -0.309, +71
Ga3Co2 (P-3m1) -0.291, +72
Ga4Co3 (C2/m) -0.283, +72
Ga3Co5 (Cmmm) -0.229, +73
Ga2Cl3 (P21/c) -1.000, +86
Ga5Co6 (C2/m) -0.235, +89
Ga9Co13 (C2/m) -0.218, +94
Ga2Co (Fddd) -0.279, +102
GaCo (R-3m) -0.232, +104
CoCl2 (P-3m1) -0.959, +105
Ga3Co (P42/mnm) -0.292, +112
Ga3Co7 (C2/m) -0.169, +113
Ga5Co3 (P-4n2) -0.255, +114
GaCo3 (Fm-3m) -0.150, +118
GaCo3 (I4/mmm) -0.150, +118
Ga2Co (Cmcm) -0.260, +121
GaCo3 (Pmmn) -0.133, +135
Ga5Co2 (P63/mmc) -0.240, +154
Ga3Co13 (Amm2) -0.087, +164
GaCo5 (C2/m) -0.078, +167
GaCo4 (P-1) -0.086, +169
GaCo3 (Pm-3m) -0.098, +170
GaCo8 (I4/mmm) -0.057, +173
Ga3Co (Cmcm) -0.229, +174
Ga7Co3 (Im-3m) -0.212, +178
GaCl (C2/m) -0.804, +179
Co (P-3m1) 0.000, +200
Co (P63/mmc) 0.000, +200
Co (P63/mmc) 0.003, +204
Ga9Co2 (P21/c) -0.212, +210
Co (Fm-3m) 0.009, +210
Ga5Co (I4/mcm) -0.189, +237
Ga16Co3 (Ccce) -0.184, +245
Ga4Co (Im-3m) -0.140, +277
GaCl4 (P-1) -0.991, +300
CoCl3 (C2/m) -0.730, +442
CoCl3 (P312) -0.729, +443
CoCl3 (Fddd) -0.727, +445
Ga (Cmce) 0.000, +471
Ga (I4/mmm) 0.017, +488
Ga (Cmcm) 0.020, +491
Ga (Cmcm) 0.021, +492
Cl2 (Cmce) 0.000, +1496
Cl2 (P42/ncm) 0.080, +1576

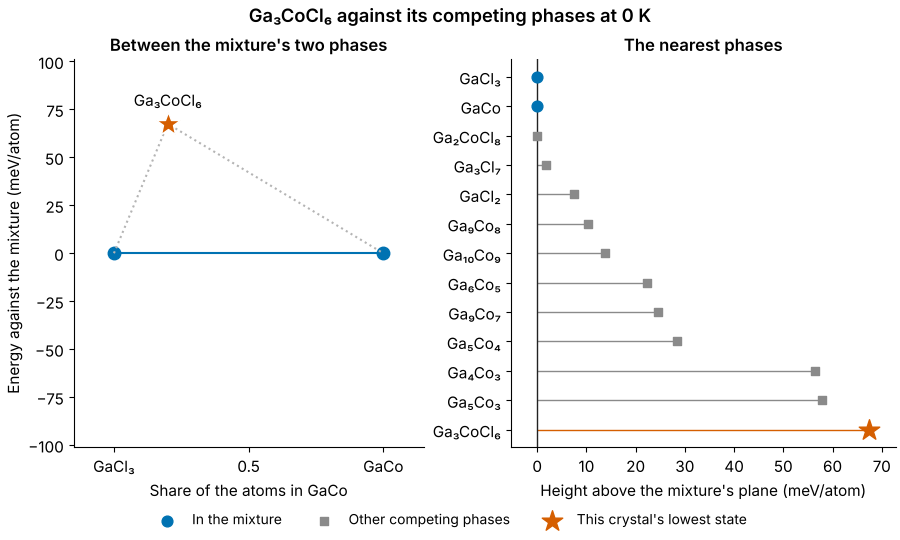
At 0 K the lowest state of Ga3CoCl6 lies 67.5 meV/atom above the lowest mixture of the competing phases that were tried, which by shares of the atoms is 80% GaCl3 and 20% GaCo. On the right, the lowest form of each nearby phase is set against a plane through the mixture's energies. With fewer phases than elements that plane isn't unique, so the other phases' heights depend on its choice.

## The polymorphs against temperature

A polymorph is one ordered structure, or one framework with all its orderings, and states of nearly the same structure count as one. Its free energy is its static energy, with the free energy of its own orderings if it has any, plus harmonic vibrations, which for a framework are interpolated between those of up to three orderings. The symmetry copies of a framework's lowest ordering don't count as entropy in it, though some may remain where its symmetry wasn't found. Polymorphs don't mix: at each temperature the crystal takes the one of lowest free energy. The harmonic estimate flatters floppy frameworks, above all when hot, and knows nothing of melting. Orderings are worked out for only a few frameworks at most, so any other polymorph has no entropy of mixing, and its free energy is an upper bound.

The polymorphs in order of free energy at 300 K, with the space group (at a tolerance of its own, so it can differ from the other tables') and the volume in Å³/atom of the lowest state, and the energy in meV per atom above the products: static, and then the free energy at 100, 300, 600 and 900 K:
F2, P1, 24.29: +71.1; +71.8, +75.8, +116.6, +210.6 (orderings of one framework; soft modes, so its free energy is rough)
F1, P1, 25.03: +70.0; +71.1, +76.0, +118.2, +213.5 (orderings of one framework; soft modes, so its free energy is rough)
S48, P1, 24.19: +78.0; +75.9, +76.6, +111.8, +200.0 (soft modes, so its free energy is rough)
S193, P1, 27.31: +83.8; +80.2, +77.4, +107.4, +190.6 (soft modes, so its free energy is rough)
S228, P1, 25.53: +84.6; +80.8, +78.0, +107.9, +190.9 (soft modes, so its free energy is rough)
S8, P1, 24.15: +72.8; +74.0, +79.3, +122.0, +216.3 (orderings of one framework, which takes in F3; soft modes, so its free energy is rough)
S266, P1, 27.54: +85.6; +82.0, +79.4, +109.6, +192.9 (soft modes, so its free energy is rough)
S217, P1, 26.02: +84.4; +81.3, +79.4, +110.9, +195.4 (soft modes, so its free energy is rough)
S299, P1, 25.28: +86.4; +82.7, +79.7, +109.3, +192.1 (soft modes, so its free energy is rough)
S295, P1, 27.03: +86.3; +82.7, +80.1, +110.4, +193.8 (soft modes, so its free energy is rough)
S22, P1, 25.23: +75.6; +76.4, +80.6, +121.7, +216.0 (soft modes, so its free energy is rough)
S447, P1, 26.65: +89.5; +85.2, +81.0, +108.9, +189.8 (soft modes, so its free energy is rough)
S404, P1, 25.53: +89.0; +85.0, +81.8, +111.0, +193.3 (soft modes, so its free energy is rough)
S32, P1, 26.55: +77.2; +77.9, +81.9, +122.6, +216.5 (soft modes, so its free energy is rough)
S33, P1, 26.97: +77.2; +77.9, +81.9, +122.7, +216.6 (soft modes, so its free energy is rough)
S422, P1, 26.35: +89.2; +85.5, +82.7, +112.5, +195.6 (soft modes, so its free energy is rough)
S481, P1, 26.28: +89.9; +86.0, +82.8, +112.1, +194.6 (soft modes, so its free energy is rough)
S24, P1, 23.76: +75.7; +77.3, +82.8, +123.8, +215.8 (vibrations borrowed from the most alike state; soft modes, so its free energy is rough)
S65, P1, 26.63: +79.0; +79.4, +82.9, +122.7, +215.8 (soft modes, so its free energy is rough)
S503, P1, 25.87: +90.3; +86.3, +83.0, +112.0, +194.2 (soft modes, so its free energy is rough)
S28, P1, 24.21: +76.3; +77.7, +83.3, +126.4, +222.7 (soft modes, so its free energy is rough)
S556, P1, 25.83: +91.2; +87.1, +83.9, +113.1, +195.5 (soft modes, so its free energy is rough)
S26, P1, 23.40: +76.0; +77.6, +84.0, +128.2, +225.6 (soft modes, so its free energy is rough)
S598, P1, 26.59: +91.8; +87.7, +84.0, +112.7, +194.4 (soft modes, so its free energy is rough)
S1, R3, 21.21: +67.5; +73.0, +84.8, +137.9, +244.3
S728, P1, 23.34: +93.6; +97.9, +107.9, +158.0, +261.4

Would Ga3CoCl6 split into other compounds? At each temperature in K, its lowest polymorph, that polymorph's free energy in meV per atom above the products', so that it splits where this is positive, and the reaction:
0 (static): S1, +67.5; Ga3CoCl6 → GaCo + 2 GaCl3
100: F1, +71.1; 17 Ga3CoCl6 → 13 GaCo + 10 Ga3Cl7 + 4 Ga2CoCl8
200: F1, +73.6; 17 Ga3CoCl6 → 13 GaCo + 10 Ga3Cl7 + 4 Ga2CoCl8
300: F2, +75.8; 17 Ga3CoCl6 → 13 GaCo + 10 Ga3Cl7 + 4 Ga2CoCl8
450: S193, +82.8; Ga3CoCl6 → GaCo + Ga2Cl6 (gas)
600: S193, +107.4; Ga3CoCl6 → GaCo + Ga2Cl6 (gas)
750: S193, +146.6; Ga3CoCl6 → GaCo + 2 GaCl3 (gas)
900: S447, +189.8; Ga3CoCl6 → GaCo + 2 GaCl3 (gas)

In this potential, at 100, 200 and 300 K Ga3CoCl6 is unstable, and would split into Ga2CoCl8, Ga3Cl7 and GaCo; at 450 and 600 K it is unstable, and would split into GaCo and Ga2Cl6 gas; at 750 and 900 K it is unstable, and would split into GaCo and GaCl3 gas. The products are the lowest mixture of the competing phases at each temperature, as ordered harmonic solids or ideal gases at 1 bar. There are no liquids, so a temperature at which a gas appears is rough. They form no solid solutions, which flatters a hot crystal. Nothing here says how fast it would split. Among the products at 0 K, GaCl3 came from a known structure with an element swapped. At 300 K, the form of Ga3Cl7 that is used had over 1% of imaginary modes in a small supercell, so the products' free energy is rough.

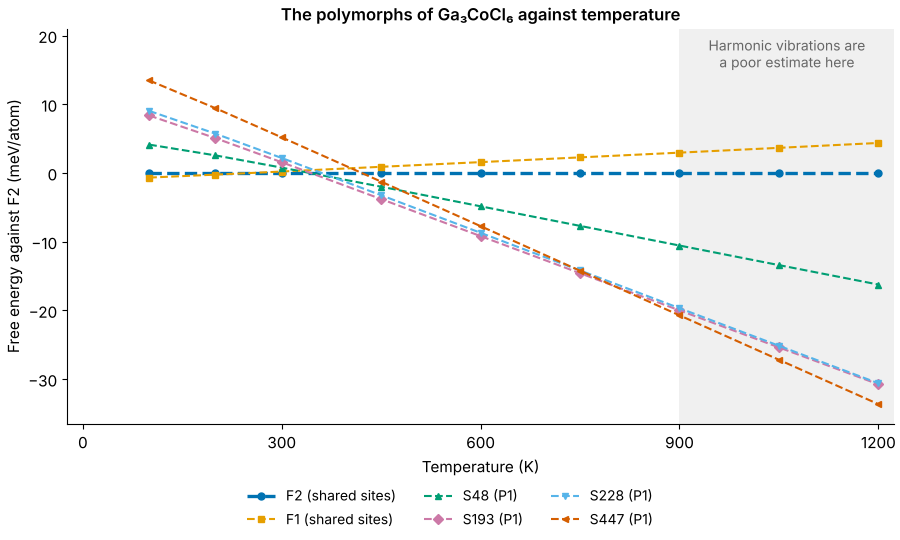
The free energies of the 6 polymorphs that come nearest to the lowest at some temperature up to 900 K, each with harmonic vibrations and any orderings of its own. The lowest is F1 from 100 to 200 K, F2 at 300 K, S193 from 450 to 750 K and S447 at 900 K. The next is F1 at 300 K, 0.2 meV/atom higher, and S193 at 900 K, 0.7 meV/atom higher. Dashed lines are rough: F2, F1, S48, S193, S228 and S447 owe much to soft modes, where the harmonic estimate is poor.

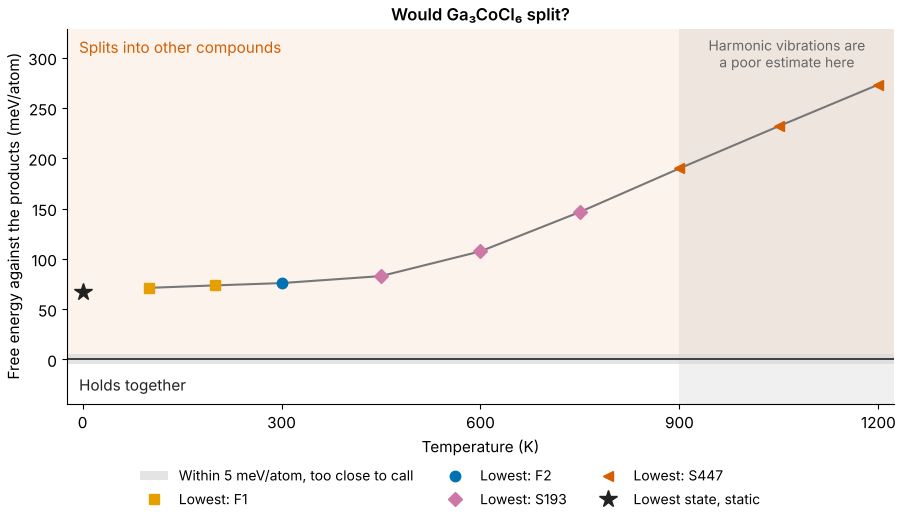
The free energy of the lowest polymorph against the lowest products at each temperature, in the learned potential with harmonic vibrations on both sides. It lies at +75.8 meV/atom at 300 K and +189.8 at 900 K. F2, F1, S193 and S447 owe much to soft modes, where the harmonic estimate is poor. The products are Ga2CoCl8, Ga3Cl7 and GaCo at 300 K, and GaCo and GaCl3 gas at 900 K. They form no solid solutions, and nothing is allowed to melt.
